# The vibrations of Si3SnHgSe9

The nominal charges in Si3SnHgSe9 are Si +4, Sn +4, Hg +2 and Se -2. These are the harmonic vibrations of its low states, in a learned interatomic potential.

## S1, at 0.0 meV/atom

Harmonic phonons, in a supercell of 84 atoms: the mean frequency is 5.69 THz and the highest 15.50 THz.
At the few wave vectors tested for instability, no mode lies below 0.3i THz.
The zero-point energy is 35.3 meV/atom. The vibrational free energy is -28.2 meV/atom at 300 K and -351.2 at 900 K, with entropies of 4.40 and 7.56 k per atom.

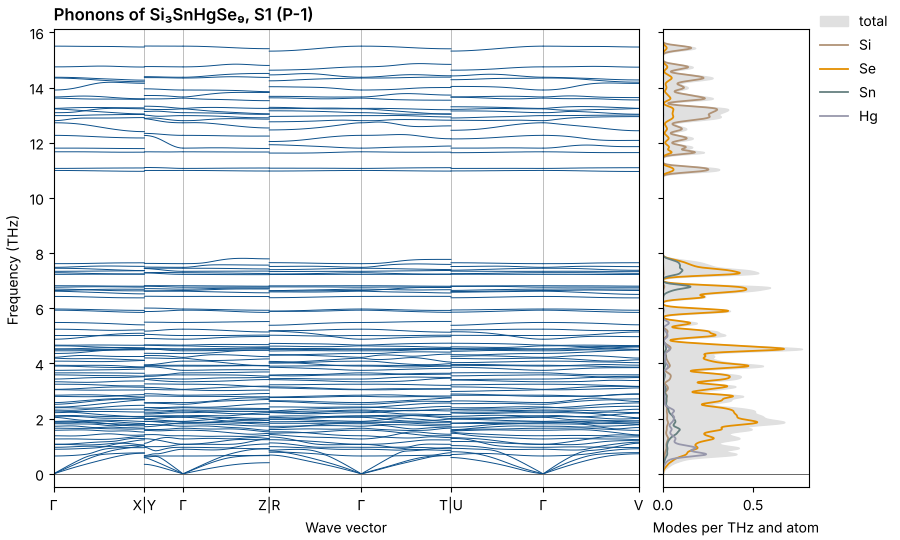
The phonon dispersion of S1, the lowest state, and its density of states by element, from finite displacements in a supercell of 896 atoms in the learned potential, with no splitting of longitudinal and transverse optical modes at Γ. No branch is imaginary. The top tenth of the frequency range, which ends near 15.5 THz, is 84% Si and 16% Se by kinetic energy, and the lowest 15% of the modes are 55% Se and 29% Hg.

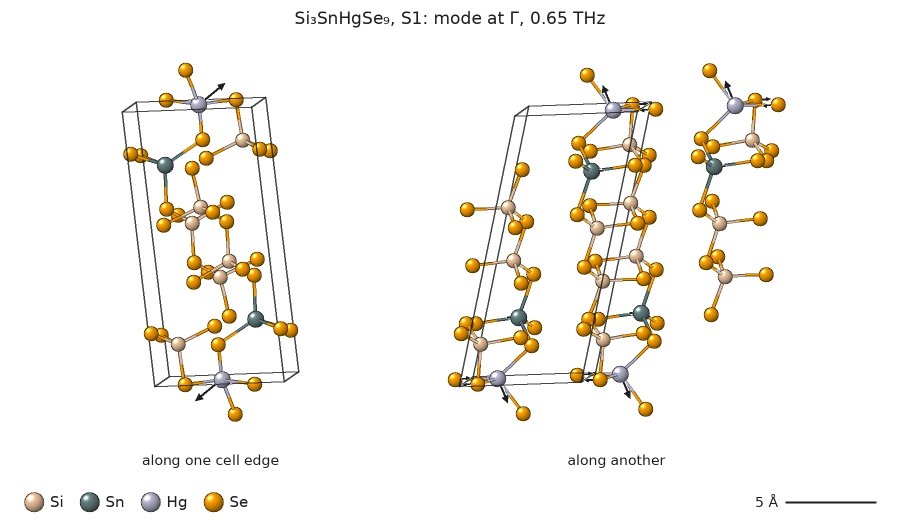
The lowest optical mode at Γ, in S1: 0.65 THz (22 cm⁻¹). By kinetic energy it is 91% Hg. The arrows give the atoms' displacements, much enlarged and seen along two edges of the cell. Those under 15% of the largest are left out.

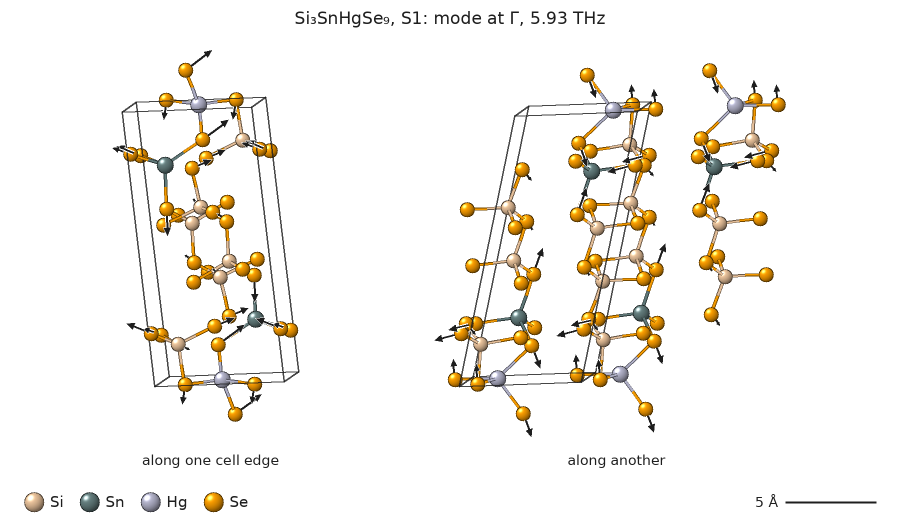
The mode at Γ in which Se carries most of the motion, in S1: 5.93 THz (198 cm⁻¹). By kinetic energy it is 98% Se. The arrows give the atoms' displacements, much enlarged and seen along two edges of the cell. Those under 15% of the largest are left out.

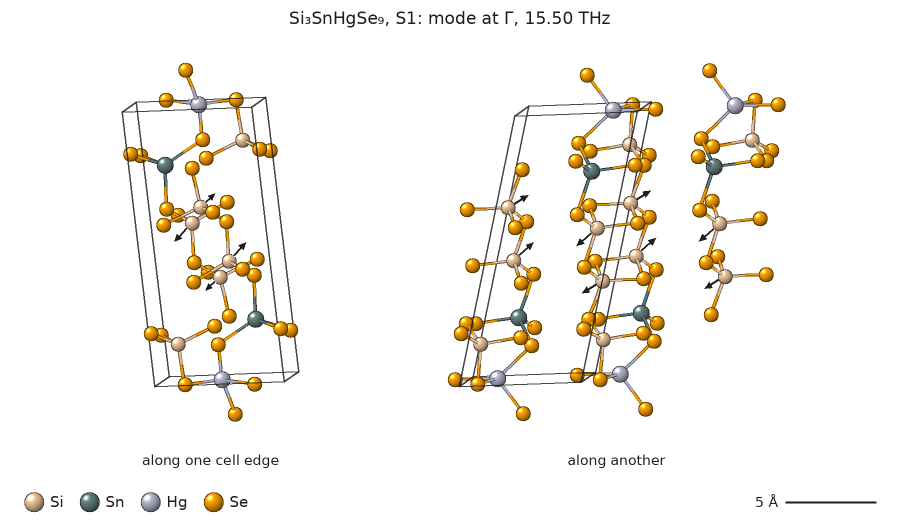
The highest mode at Γ, in S1: 15.50 THz (517 cm⁻¹). By kinetic energy it is 88% Si and 12% Se. The arrows give the atoms' displacements, much enlarged and seen along two edges of the cell. Those under 15% of the largest are left out.

## S9, at +4.2 meV/atom

Harmonic phonons, in a supercell of 84 atoms: the mean frequency is 5.60 THz and the highest 14.85 THz.
This small supercell only interpolates most wave vectors, so imaginary modes in it are weak evidence of instability. They came out at q = (0, 0.5, 0), 0.74i THz; q = (0, 0.5, 0.5), 0.74i THz; q = (0.5, 0, 0.5), 0.70i THz; q = (0.5, 0, 0), 0.70i THz.
On the mesh, 0.7% of the modes came out below 0.3i THz. Imaginary modes count as real in what follows.
The zero-point energy is 34.8 meV/atom. The vibrational free energy is -30.1 meV/atom at 300 K and -356.7 at 900 K, with entropies of 4.47 and 7.63 k per atom.

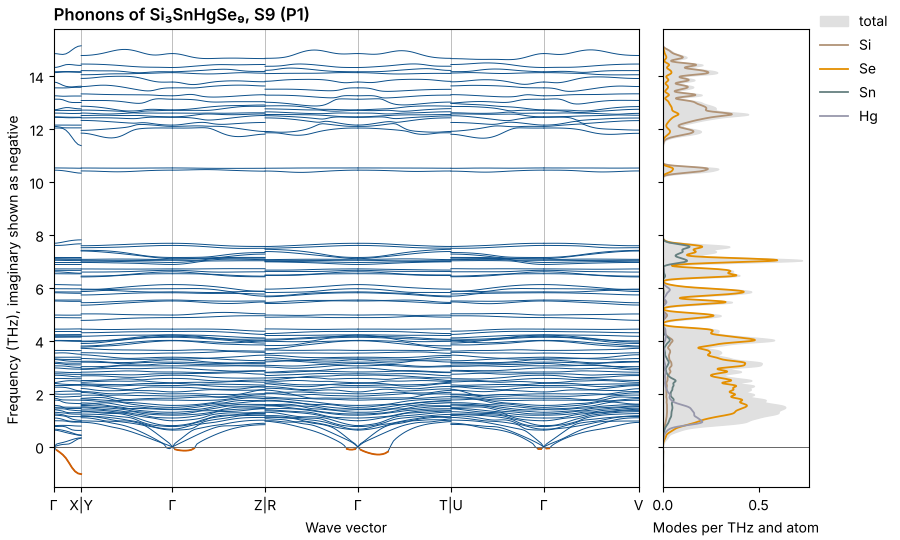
The phonon dispersion of S9, at +4.2 meV/atom, and its density of states by element, from finite displacements in a supercell of 896 atoms in the learned potential, with no splitting of longitudinal and transverse optical modes at Γ. Branches fall to 1.03i THz, and 0.1% of all modes lie below 0.3i THz, so it is dynamically unstable. The top tenth of the frequency range, which ends near 15.1 THz, is 83% Si and 16% Se by kinetic energy.

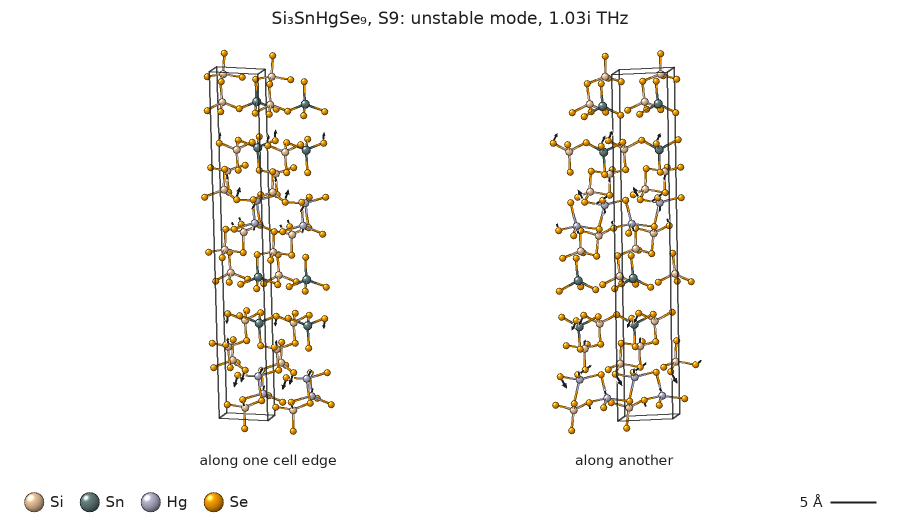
The softest mode of S9 among the wave vectors that the supercell holds, 1.03i THz at q = (0, 0, 0.5) in the primitive cell's axes, which is 61% Se and 33% Hg by kinetic energy. Moved along it and relaxed, the structure fell by 0.2 meV/atom. The arrows give the atoms' displacements, much enlarged and seen along two edges of the cell. Those under 15% of the largest are left out.

## S41, at +5.8 meV/atom

Harmonic phonons, in a supercell of 56 atoms: the mean frequency is 5.66 THz and the highest 15.21 THz.
This small supercell only interpolates most wave vectors, so imaginary modes in it are weak evidence of instability. They came out at q = (0.5, 0, 0), 0.31i THz.
The zero-point energy is 35.1 meV/atom. The vibrational free energy is -30.2 meV/atom at 300 K and -357.0 at 900 K, with entropies of 4.47 and 7.64 k per atom.

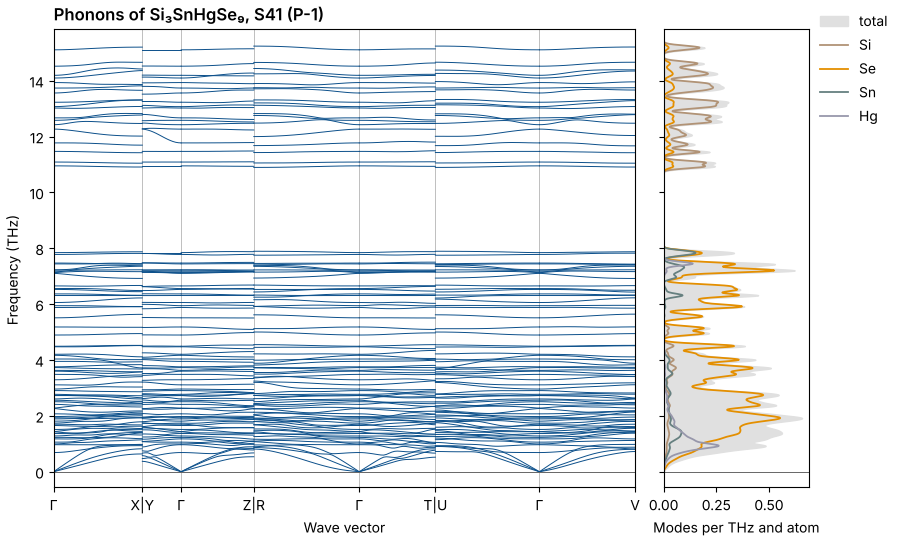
The phonon dispersion of S41, at +5.8 meV/atom, and its density of states by element, from finite displacements in a supercell of 448 atoms in the learned potential, with no splitting of longitudinal and transverse optical modes at Γ. No branch is imaginary. The search's smaller supercell had given 0.31i THz at q = (0.5, 0, 0), which this one doesn't bear out. The top tenth of the frequency range, which ends near 15.2 THz, is 84% Si and 16% Se by kinetic energy, and the lowest 15% of the modes are 54% Se and 31% Hg.
